# The melt: density, structure, diffusion, conductivity and viscosity: NaB4SbF16, polymorph S81

The nominal charges in NaB4SbF16 are Na +1, B +3, Sb +3 and F -1.

Classical molecular dynamics of the melt in a learned interatomic potential, with diffusion from mean squared displacements and viscosity from the Green–Kubo relation. A melt has no memory of a polymorph, so this holds for the composition. The box holds 352 atoms for 82 ps, so the melt cannot part into two liquids or lose a gas as a real one might, and diffusion in so small a box is somewhat too slow. The nuclei are classical, and the potential has no explicit electrons.

A box of 352 atoms was melted at 800 K and drawn out into a cube. Copies were run at 1.05, 1.2 and 1.35 times 430 K, a working value that was set from the runs on polymorph S81 and is not a melting point. Each settled for 12 ps and was measured for 20 ps at zero pressure, and then ran for 50 ps at its mean volume with a weak thermostat. The time step was 2 fs.

A run is left out if it swelled to over 2.5 times the volume of the crystal at rest, as when something boils off, or if its volume drifted steadily by over 6% from the first three tenths of the measured stretch to the last three. So is any run hotter than one that swelled.

| T (K) | Volume over the crystal's | Drift (%) | Kept |
| --- | --- | --- | --- |
| 450 | 1.70 ± 0.02 | 1.6 | yes |
| 520 | 1.76 ± 0.08 | 11.6 | no |
| 580 | 2.10 ± 0.23 | 30.4 | no |

## Density and heat capacity

The enthalpy is measured from the crystal at rest, whose volume is 12.48 Å³ per atom. Errors are from five blocks, and are doubled, since a melt's blocks are correlated. The density is 1.66054 × 22.362/V, where 22.362 is the mean atomic mass.

| T set (K) | T found (K) | Enthalpy (meV/atom) | V (Å³/atom) | Density (g/cm³) |
| --- | --- | --- | --- | --- |
| 450 | 449 | 156.6 ± 2.1 | 21.20 ± 0.26 | 1.751 ± 0.021 |

A melt that is still settling, or boiling, shows a drift. These are successive tenths of each measured stretch, as the enthalpy and V.

| Tenth | 450 K |
| --- | --- |
| 1 | 153.8, 20.74 |
| 2 | 157.7, 20.99 |
| 3 | 158.8, 20.81 |
| 4 | 153.5, 21.21 |
| 5 | 153.6, 21.15 |
| 6 | 153.7, 21.68 |
| 7 | 161.0, 21.94 |
| 8 | 158.8, 21.19 |
| 9 | 157.7, 20.59 |
| 10 | 157.2, 21.74 |

## Structure

g(r) is the density of one element's atoms at a distance r from another's, over their mean density. It was gathered in steps of 0.05 Å, and is printed in steps of 0.1 Å from the first that isn't empty.

At 450 K:

| r (Å) | B–B | B–F | B–Na | B–Sb | F–F | F–Na | F–Sb | Na–Na | Na–Sb | Sb–Sb |
| --- | --- | --- | --- | --- | --- | --- | --- | --- | --- | --- |
| 1.15 | 0 | 0.01 | 0 | 0 | 0 | 0 | 0 | 0 | 0 | 0 |
| 1.25 | 0 | 10.87 | 0 | 0 | 0 | 0 | 0 | 0 | 0 | 0 |
| 1.35 | 0 | 25.32 | 0 | 0 | 0 | 0 | 0 | 0 | 0 | 0 |
| 1.45 | 0 | 5.64 | 0 | 0 | 0 | 0 | 0 | 0 | 0 | 0 |
| 1.55 | 0 | 0.43 | 0 | 0 | 0 | 0 | 0 | 0 | 0 | 0 |
| 1.65 | 0 | 0.08 | 0 | 0 | 0 | 0 | 0 | 0 | 0 | 0 |
| 1.75 | 0 | 0.04 | 0 | 0 | 0 | 0 | 0.08 | 0 | 0 | 0 |
| 1.85 | 0 | 0.03 | 0 | 0 | 0 | 0 | 7.48 | 0 | 0 | 0 |
| 1.95 | 0 | 0.04 | 0 | 0 | 0 | 0.10 | 10.09 | 0 | 0 | 0 |
| 2.05 | 0 | 0.03 | 0 | 0 | 0.01 | 1.23 | 0.96 | 0 | 0 | 0 |
| 2.15 | 0 | 0.05 | 0 | 0 | 0.85 | 3.38 | 0.29 | 0 | 0 | 0 |
| 2.25 | 0 | 0.08 | 0 | 0 | 4.85 | 4.81 | 0.29 | 0 | 0 | 0 |
| 2.35 | 0 | 0.10 | 0 | 0 | 2.76 | 4.27 | 0.33 | 0 | 0 | 0 |
| 2.45 | 0 | 0.13 | 0 | 0 | 0.46 | 3.11 | 0.45 | 0 | 0 | 0 |
| 2.55 | 0 | 0.15 | 0.01 | 0 | 0.63 | 2.21 | 0.67 | 0 | 0 | 0 |
| 2.65 | 0.01 | 0.17 | 0.17 | 0 | 1.00 | 1.59 | 0.81 | 0 | 0 | 0 |
| 2.75 | 0.05 | 0.20 | 0.63 | 0 | 1.14 | 1.10 | 0.83 | 0 | 0 | 0 |
| 2.85 | 0.12 | 0.25 | 1.17 | 0.01 | 1.13 | 0.91 | 0.80 | 0 | 0 | 0 |
| 2.95 | 0.09 | 0.30 | 1.75 | 0.02 | 1.07 | 0.81 | 0.82 | 0 | 0 | 0 |
| 3.05 | 0.11 | 0.38 | 2.00 | 0.04 | 1.04 | 0.73 | 0.83 | 0 | 0.02 | 0 |
| 3.15 | 0.19 | 0.48 | 2.57 | 0.15 | 0.98 | 0.71 | 0.84 | 0.11 | 0.06 | 0 |
| 3.25 | 0.27 | 0.58 | 2.74 | 0.27 | 0.97 | 0.68 | 0.72 | 0.25 | 0.30 | 0 |
| 3.35 | 0.37 | 0.70 | 3.66 | 0.58 | 0.92 | 0.75 | 0.73 | 0.46 | 0.68 | 0 |
| 3.45 | 0.57 | 0.83 | 3.74 | 0.91 | 0.89 | 0.83 | 0.70 | 0.75 | 1.06 | 0 |
| 3.55 | 0.60 | 0.93 | 3.54 | 1.16 | 0.86 | 0.99 | 0.78 | 1.39 | 1.91 | 0.03 |
| 3.65 | 0.76 | 1.02 | 2.47 | 1.28 | 0.82 | 1.12 | 0.83 | 1.69 | 2.48 | 0.17 |
| 3.75 | 0.90 | 1.11 | 1.84 | 1.56 | 0.82 | 1.19 | 0.90 | 1.93 | 3.72 | 0.61 |
| 3.85 | 1.01 | 1.17 | 1.30 | 1.51 | 0.80 | 1.41 | 0.99 | 2.13 | 5.21 | 0.75 |
| 3.95 | 1.11 | 1.24 | 1.15 | 1.48 | 0.82 | 1.44 | 1.09 | 2.52 | 6.10 | 1.47 |
| 4.05 | 1.30 | 1.24 | 0.62 | 1.45 | 0.83 | 1.55 | 1.10 | 2.83 | 5.48 | 1.58 |
| 4.15 | 1.26 | 1.22 | 0.72 | 1.41 | 0.88 | 1.68 | 1.19 | 3.07 | 4.36 | 2.54 |
| 4.25 | 1.37 | 1.19 | 0.58 | 1.28 | 0.91 | 1.70 | 1.26 | 3.05 | 2.95 | 2.79 |
| 4.35 | 1.34 | 1.16 | 0.51 | 1.34 | 0.98 | 1.70 | 1.29 | 2.57 | 1.72 | 3.37 |
| 4.45 | 1.41 | 1.13 | 0.52 | 1.20 | 1.03 | 1.65 | 1.35 | 2.98 | 1.64 | 3.65 |
| 4.55 | 1.42 | 1.09 | 0.59 | 1.32 | 1.08 | 1.45 | 1.37 | 2.74 | 1.26 | 3.34 |
| 4.65 | 1.45 | 1.05 | 0.57 | 1.18 | 1.12 | 1.30 | 1.39 | 2.68 | 1.27 | 2.69 |
| 4.75 | 1.41 | 1.05 | 0.54 | 1.08 | 1.16 | 1.13 | 1.39 | 2.24 | 1.18 | 2.36 |
| 4.85 | 1.29 | 1.02 | 0.56 | 1.25 | 1.16 | 1.05 | 1.36 | 2.46 | 1.03 | 2.02 |
| 4.95 | 1.39 | 1.00 | 0.57 | 1.07 | 1.18 | 0.92 | 1.31 | 2.43 | 1.23 | 1.45 |
| 5.05 | 1.29 | 1.01 | 0.65 | 1.08 | 1.16 | 0.92 | 1.22 | 2.26 | 0.97 | 1.44 |
| 5.15 | 1.22 | 1.03 | 0.58 | 1.05 | 1.15 | 0.85 | 1.16 | 2.03 | 1.16 | 1.34 |
| 5.25 | 1.20 | 1.03 | 0.64 | 1.11 | 1.13 | 0.79 | 1.11 | 1.94 | 1.10 | 1.09 |
| 5.35 | 1.23 | 1.05 | 0.74 | 1.01 | 1.11 | 0.82 | 1.08 | 1.79 | 1.26 | 0.92 |
| 5.45 | 1.15 | 1.06 | 0.71 | 1.04 | 1.08 | 0.81 | 1.05 | 1.81 | 1.18 | 1.38 |
| 5.55 | 1.01 | 1.09 | 0.72 | 1.00 | 1.05 | 0.78 | 1.02 | 1.85 | 1.23 | 1.07 |
| 5.65 | 0.96 | 1.06 | 0.82 | 0.97 | 1.02 | 0.86 | 0.96 | 2.04 | 1.19 | 1.00 |
| 5.75 | 0.95 | 1.06 | 0.80 | 0.93 | 1.02 | 0.85 | 0.99 | 1.48 | 1.21 | 0.83 |
| 5.85 | 0.94 | 1.04 | 0.82 | 1.01 | 0.99 | 0.90 | 0.98 | 1.81 | 1.40 | 1.01 |
| 5.95 | 0.93 | 1.05 | 0.81 | 1.00 | 0.98 | 0.95 | 0.99 | 1.66 | 1.38 | 1.00 |

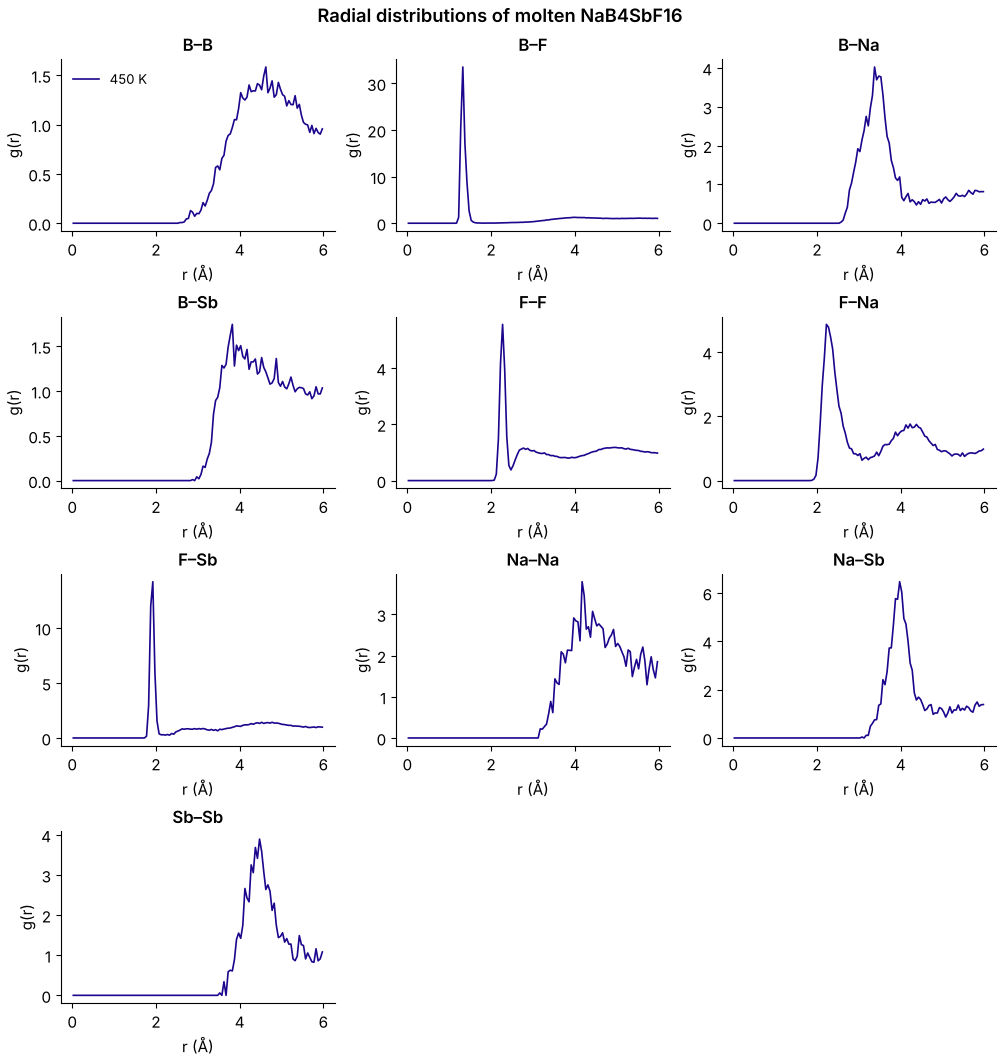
The radial distribution of each pair of elements in molten NaB4SbF16, at 450 K.

The number of neighbours is the integral of 4πr²ρ g(r) out to the minimum after the first peak, on the finer steps. A peak under 0.8 doesn't count, and a pair is left out unless g(r), smoothed, then falls to under 1 and under 0.6 of the peak within the range gathered.

| T (K) | Pair | Peak (Å) | Height | Minimum (Å) | Of the second round the first | Of the first round the second |
| --- | --- | --- | --- | --- | --- | --- |
| 450 | B–F | 1.33 | 33.5 | 1.90 | 3.29 | 0.82 |
| 450 | B–Na | 3.38 | 4.0 | 4.40 | 1.00 | 4.02 |
| 450 | F–F | 2.27 | 5.6 | 2.55 | 2.08 | 2.08 |
| 450 | F–Na | 2.23 | 4.9 | 3.20 | 0.40 | 6.46 |
| 450 | F–Sb | 1.93 | 14.2 | 2.25 | 0.19 | 3.03 |
| 450 | Sb–Sb | 4.48 | 3.9 | 5.75 | 2.19 | 2.19 |

## Diffusion

The mean squared displacement of B, in Å²:

| Time (ps) | 450 K |
| --- | --- |
| 0.1 | 0.15 |
| 0.2 | 0.46 |
| 0.3 | 0.86 |
| 0.4 | 1.30 |
| 0.7 | 2.67 |
| 1.2 | 4.93 |
| 1.9 | 7.90 |
| 3.1 | 12.92 |
| 5.0 | 21.06 |
| 7.5 | 31.60 |
| 10.0 | 42.26 |
| 12.5 | 52.87 |
| 15.0 | 63.45 |
| 17.5 | 72.82 |
| 20.0 | 82.92 |

The mean squared displacement of F, in Å²:

| Time (ps) | 450 K |
| --- | --- |
| 0.1 | 0.28 |
| 0.2 | 0.81 |
| 0.3 | 1.40 |
| 0.4 | 1.99 |
| 0.7 | 3.63 |
| 1.2 | 5.92 |
| 1.9 | 8.65 |
| 3.1 | 13.00 |
| 5.0 | 19.75 |
| 7.5 | 28.29 |
| 10.0 | 36.79 |
| 12.5 | 45.13 |
| 15.0 | 53.40 |
| 17.5 | 60.58 |
| 20.0 | 68.34 |

The mean squared displacement of Na, in Å²:

| Time (ps) | 450 K |
| --- | --- |
| 0.1 | 0.23 |
| 0.2 | 0.39 |
| 0.3 | 0.54 |
| 0.4 | 0.68 |
| 0.7 | 1.04 |
| 1.2 | 1.52 |
| 1.9 | 2.04 |
| 3.1 | 2.79 |
| 5.0 | 3.97 |
| 7.5 | 5.42 |
| 10.0 | 6.84 |
| 12.5 | 7.85 |
| 15.0 | 9.26 |
| 17.5 | 10.11 |
| 20.0 | 11.51 |

The mean squared displacement of Sb, in Å²:

| Time (ps) | 450 K |
| --- | --- |
| 0.1 | 0.06 |
| 0.2 | 0.19 |
| 0.3 | 0.34 |
| 0.4 | 0.48 |
| 0.7 | 0.90 |
| 1.2 | 1.49 |
| 1.9 | 2.21 |
| 3.1 | 3.21 |
| 5.0 | 4.64 |
| 7.5 | 6.42 |
| 10.0 | 7.76 |
| 12.5 | 8.99 |
| 15.0 | 9.85 |
| 17.5 | 10.43 |
| 20.0 | 11.14 |

D is a sixth of the slope between a tenth and four tenths of the run, with an error from resampling the atoms. The table has it in 10⁻⁵ cm²/s, which is a tenth of an Å²/ps.

| Element | 450 K |
| --- | --- |
| B | 6.89 ± 0.81 |
| F | 5.40 ± 0.39 |
| Na | 0.82 ± 0.15 |
| Sb | 0.71 ± 0.11 |

## Ionic conductivity

If the ions moved independently with their nominal charges, σ would be Σ N q² D / (V kT), which is 16.02 S/cm when q is in e, D in Å²/ps, V in Å³ and kT in eV. At 450 K that is 16.02 × (64 × 3² × 0.6885 + 256 × 1² × 0.5404 + 16 × 1² × 0.0821 + 16 × 3² × 0.0705)/(7464 × 0.0388) = 30.25 S/cm. Ions that are bound in a complex move together and carry less. So the second value uses the growth of the squared total dipole, Σ q r, between 1 and 3 ps, in the place of 6 t Σ N q² D. Its error is from five blocks.

| T (K) | Independent (S/cm) | Dipole's growth over 6 t V (e²/Å ps) | Together (S/cm) |
| --- | --- | --- | --- |
| 450 | 30.25 ± 2.66 | 5.37e-4 ± 7.94e-5 | 0.22 ± 0.03 |

## Viscosity

The viscosity is V/kT times the integral of a shear stress's correlation with itself. Five independent shear stresses were followed, each in two halves of the run, and the error is the standard error of those ten. The table has the integral in mPa s against its upper limit.

| Limit (ps) | 450 K |
| --- | --- |
| 0.2 | 0.38 ± 0.02 |
| 0.4 | 0.42 ± 0.04 |
| 0.6 | 0.44 ± 0.05 |
| 0.8 | 0.49 ± 0.06 |
| 1.0 | 0.53 ± 0.07 |
| 1.2 | 0.59 ± 0.09 |
| 1.4 | 0.62 ± 0.09 |
| 1.6 | 0.61 ± 0.10 |
| 1.8 | 0.61 ± 0.11 |
| 2.0 | 0.62 ± 0.11 |
| 2.2 | 0.65 ± 0.12 |
| 2.4 | 0.67 ± 0.13 |
| 2.6 | 0.67 ± 0.13 |
| 2.8 | 0.70 ± 0.14 |
| 3.0 | 0.73 ± 0.14 |
| 3.2 | 0.74 ± 0.15 |
| 3.4 | 0.77 ± 0.15 |
| 3.6 | 0.79 ± 0.15 |
| 3.8 | 0.81 ± 0.16 |
| 4.0 | 0.81 ± 0.16 |

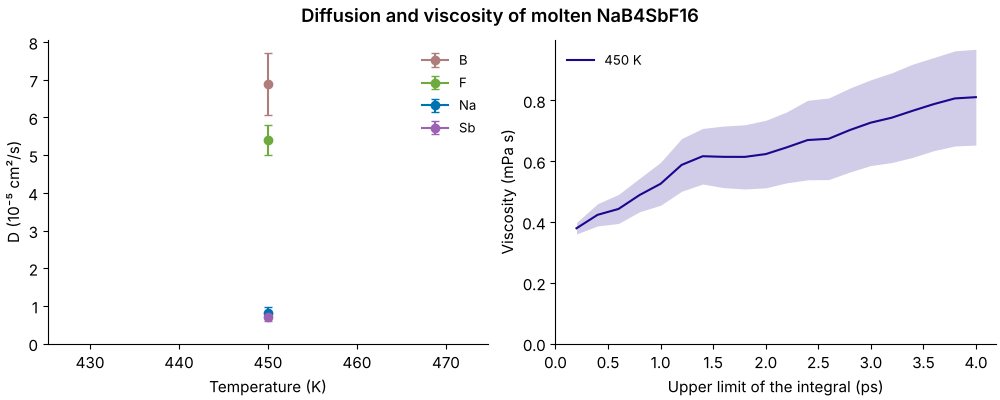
Each element's diffusion coefficient in molten NaB4SbF16 at the one temperature that was kept (left), and the Green–Kubo integral of its shear stress with its standard error (right). Its noise grows with the limit, so a viscosity is read from the first stretch that rises by under 15%, if there is one, and leaves out any later drift.

Noise grows with the limit, so the value taken is the mean over the first stretch, from 0.6, 1, 1.4 or 2 ps to twice that, in which the integral rises by under 15%. Half that stretch's change is added to its error in quadrature. Failing such a stretch the last is used, and gives only a lower limit if the rise is larger than the error. At 450 K it is 0.65 ± 0.12 mPa s, from 1.4 to 2.8 ps.
